# The orderings of NaLi6Cr8CuO28 on framework F1

The nominal charges in NaLi6Cr8CuO28 are Na +1, Li +1, Cr +6, Cu +1 and O -2. This lists ways in which its elements can be arranged on one framework, each relaxed, atoms and cell together. These energies come from a learned interatomic potential, not from DFT, and are for static structures at zero pressure.

Framework F1 was taken from state S1. In its cell of 44 atoms, Li, Na and Cu share sites, which gives 56 arrangements. With the shared sites taken as alike it has space group P1, and 1 symmetry operations map the cell on itself. Symmetry leaves 56 distinct ones, and all were relaxed.

The mean cell, in Å and degrees: a 8.011, b 7.981, c 10.060, α 78.0, β 77.5, γ 62.5
Its other atoms, in fractional coordinates:
Cr 0.931 0.776 0.179
Cr 0.973 0.824 0.572
Cr 0.205 0.067 0.420
Cr 0.248 0.975 0.832
Cr 0.479 0.223 0.677
Cr 0.529 0.263 0.071
Cr 0.773 0.493 0.920
Cr 0.685 0.546 0.330
O 0.719 0.750 0.244
O 0.106 0.596 0.239
O 0.152 0.647 0.510
O 0.779 0.853 0.524
O 0.903 0.970 0.230
O 0.237 0.044 0.257
O 0.706 0.513 0.492
O 0.001 0.036 0.508
O 0.393 0.917 0.487
O 0.304 0.759 0.812
O 0.054 0.118 0.768
O 0.155 0.280 0.442
O 0.499 0.256 0.510
O 0.956 0.792 0.739
O 0.446 0.013 0.739
O 0.673 0.194 0.726
O 0.560 0.067 0.022
O 0.352 0.441 0.011
O 0.300 0.400 0.738
O 0.753 0.528 0.757
O 0.222 0.999 0.994
O 0.743 0.286 0.002
O 0.984 0.447 0.943
O 0.835 0.360 0.259
O 0.473 0.596 0.308
O 0.618 0.675 0.993
O 0.965 0.795 0.012
O 0.498 0.246 0.237
The shared sites:
1 0.669 0.071 0.375
2 0.304 0.448 0.374
3 0.868 0.298 0.628
4 0.588 0.743 0.621
5 0.152 0.594 0.877
6 0.813 0.997 0.871
7 0.450 0.880 0.117
8 0.012 0.159 0.135

Each line gives the elements on the shared sites in that order, the space group before relaxing if it isn't P1, the number of arrangements that symmetry makes the same as this one, the relaxed volume in Å³/atom, and the energy in meV per atom above the lowest state of NaLi6Cr8CuO28 that the search found. 

Li Li Li Cu Na Li Li Li, ×1, 12.64, +9.9
Li Li Na Li Li Cu Li Li, ×1, 12.58, +0.7
Na Li Li Li Li Cu Li Li, ×1, 12.58, +3.1
Li Li Li Na Li Li Li Cu, ×1, 12.61, +2.9
Li Na Li Cu Li Li Li Li, ×1, 12.70, +9.9
Li Li Li Li Cu Li Li Na, ×1, 12.41, +2.4
Li Cu Li Li Li Li Li Na, ×1, 12.41, +2.8
Cu Na Li Li Li Li Li Li, ×1, 12.67, +8.2
Li Na Cu Li Li Li Li Li, ×1, 12.65, +9.8
Li Li Li Li Li Na Li Cu, ×1, 12.60, +5.0
Li Li Cu Li Na Li Li Li, ×1, 12.66, +9.2
Li Li Li Li Li Li Na Cu, ×1, 12.61, +5.0
Li Li Na Li Li Li Cu Li, ×1, 12.63, +2.8
Cu Li Li Li Na Li Li Li, ×1, 12.61, +4.2
Na Li Li Li Li Li Cu Li, ×1, 12.56, +5.0
Na Li Cu Li Li Li Li Li, ×1, 12.65, +5.8
Cu Li Na Li Li Li Li Li, ×1, 12.57, 0.0
Li Li Li Li Na Li Cu Li, ×1, 12.63, +6.4
Li Cu Li Li Li Li Na Li, ×1, 12.46, +1.5
Li Na Li Li Li Li Cu Li, ×1, 12.59, +5.4
Li Cu Li Li Li Na Li Li, ×1, 12.45, +5.5
Li Li Li Na Cu Li Li Li, ×1, 12.48, +1.5
Li Na Li Li Li Cu Li Li, ×1, 12.72, +8.1
Li Cu Li Na Li Li Li Li, ×1, 12.46, +2.7
Li Li Li Li Cu Na Li Li, ×1, 12.41, +5.5
Li Li Na Cu Li Li Li Li, ×1, 12.64, +4.0
Li Li Li Li Cu Li Na Li, ×1, 12.46, +4.2
Na Li Li Cu Li Li Li Li, ×1, 12.73, +6.3
Li Li Li Li Na Cu Li Li, ×1, 12.73, +8.6
Cu Li Li Li Li Na Li Li, ×1, 12.58, +3.1
Li Li Li Li Li Li Cu Na, ×1, 12.59, +3.8
Li Na Li Li Li Li Li Cu, ×1, 12.64, +9.2
Li Li Cu Li Li Na Li Li, ×1, 12.70, +6.3
Li Li Cu Li Li Li Na Li, ×1, 12.62, +2.9
Li Li Li Li Na Li Li Cu, ×1, 12.61, +5.7
Cu Li Li Li Li Li Na Li, ×1, 12.58, 0.0
Na Cu Li Li Li Li Li Li, ×1, 12.40, +5.6
Li Cu Na Li Li Li Li Li, ×1, 12.46, +1.5
Li Li Na Li Cu Li Li Li, ×1, 12.47, +2.9
Li Li Li Cu Li Li Na Li, ×1, 12.62, +2.8
Na Li Li Li Cu Li Li Li, ×1, 12.42, +5.5
Li Li Cu Na Li Li Li Li, ×1, 12.61, +4.3
Li Li Li Li Li Cu Li Na, ×1, 12.59, 0.0
Li Li Li Cu Li Na Li Li, ×1, 12.64, +5.8
Cu Li Li Na Li Li Li Li, ×1, 12.57, +0.5
Li Na Li Li Cu Li Li Li, ×1, 12.51, +7.4
Li Li Li Cu Li Li Li Na, ×1, 12.60, +3.6
Li Li Li Na Li Li Cu Li, ×1, 12.62, +2.8
Li Li Li Li Li Cu Na Li, ×1, 12.57, +0.8
Na Li Li Li Li Li Li Cu, ×1, 12.57, +4.8
Li Li Na Li Li Li Li Cu, ×1, 12.62, +2.8
Li Cu Li Li Na Li Li Li, ×1, 12.47, +5.9
Li Li Li Li Li Na Cu Li, ×1, 12.58, +4.8
Cu Li Li Li Li Li Li Na, ×1, 12.52, +0.6
Li Li Cu Li Li Li Li Na, ×1, 12.62, +2.8
Li Li Li Na Li Cu Li Li, ×1, 12.59, 0.0

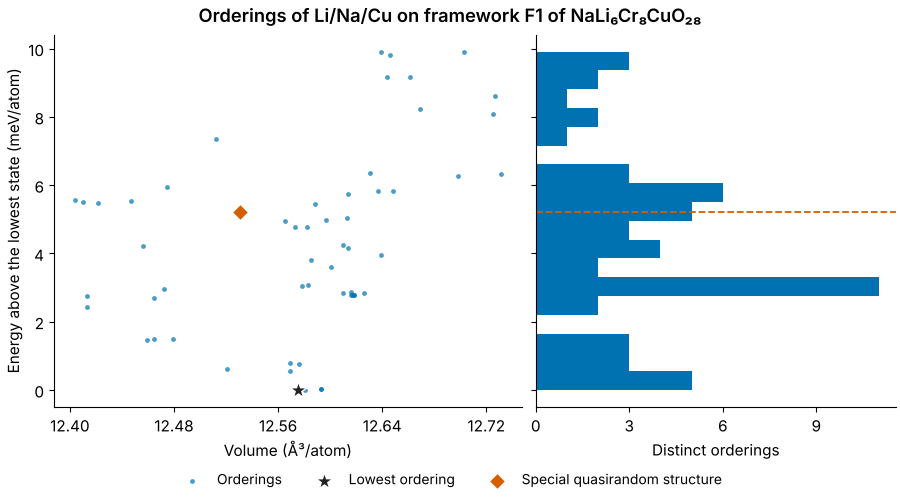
The 56 distinct orderings of Li/Na/Cu in the 44-atom cell of framework F1 lie from 0.0 to +9.9 meV/atom once relaxed. The special quasirandom structure lies at +5.2. The mean over all arrangements is +4.3.
